# Growing a film: the amorphous limit and substrates: YScAl16Hg2O28, polymorph F2

The nominal charges in YScAl16Hg2O28 are Y +3, Sc +3, Al +3, Hg +1 and O -2.

Five copies of S1, of 96 atoms each, were melted in the learned potential at 4000 K, which is superheated and no melting point, and held there for 8 ps. Each liquid was relaxed as it stood, and also cooled from 3000 to 800 K at 68.8 K/ps and then relaxed.

To melt it, the crystal was expanded and heated in steps. The slowest element's mean square displacement in each step, as the median of the five, and then in each held liquid over its second half:
```
1200 K  0.26 Å²
1600 K  0.20 Å²
2000 K  0.36 Å²
2500 K  0.58 Å²
3200 K  3.33 Å²
4000 K  8.59 Å²
in the liquids: 4.8 17.0 8.0 6.8 10.5 Å²
```

Energies in meV/atom at 0 K. Strongest Bragg peak (S1 has 0.73; above 0.5 not counted as a glass). Share of the nominal anions bonded to another one.
```
melt  quench   E - E(S1)  V/V(S1)  Bragg peak  paired anions
   1  at once     +211.6     1.15        0.17           0.00
   2  at once     +148.8     1.15        0.28           0.00
   3  at once     +147.5     1.14        0.23           0.00
   4  at once     +161.2     1.11        0.20           0.00
   5  at once     +174.0     1.10        0.16           0.00
   1  cooled       +88.0     1.12        0.23           0.00
   2  cooled       +78.9     1.13        0.27           0.00
   3  cooled       +81.2     1.12        0.25           0.00
   4  cooled      +100.1     1.10        0.17           0.00
   5  cooled      +120.4     1.18        0.20           0.00
at once: 5 glasses, lowest +147.5, mean +168.6, standard deviation 26.3
cooled: 5 glasses, lowest +78.9, mean +93.7, standard deviation 17.0
```

The samples are small and were cooled in picoseconds, so a real amorphous film would lie lower, and the limit is an upper bound. The standard deviation is between melts, and leaves out the error of the potential. Only lattices were compared, with nothing calculated of the interface or of reactions at it. Matches in large cells often arise by chance.

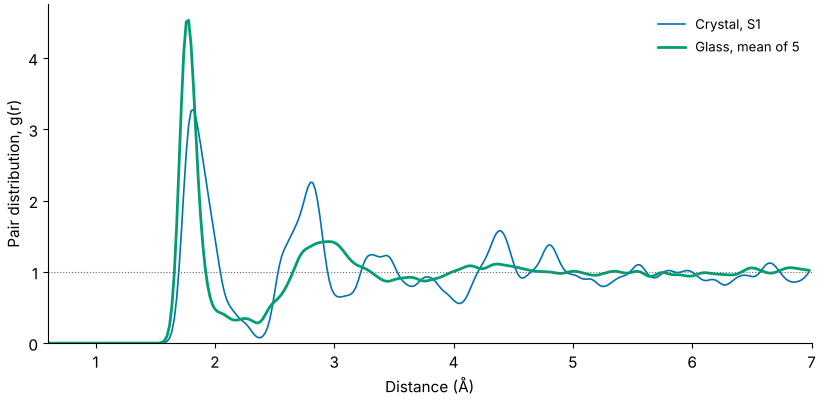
The pair distribution of all atoms in S1 and in the cooled glasses, broadened by 0.05 Å.

Each close polymorph's matches follow. Planes are indexed in the conventional cell on the first line, and a positive strain stretches the film.

```
F2: P1, a b c 7.205 7.412 9.606, angles 96.9 96.7 97.3, from DFT, at this ordering's positions with shared sites taken as one
substrate  face        film plane  cells, film:substrate  area (Å²)  film's strains (%)
Pt         (1 1 1)     (0 0 1)                       1:8       53.5  +2.12 -1.15
MgF2       (1 1 0)     (0 1 -1)                      1:4       78.8  -0.48 -2.10
SrTiO3     (1 1 1)     (0 0 1)                       2:4      105.2  +1.29 -1.95
ZnO        (0 0 0 1)   (0 0 1)                      2:12      108.5  +2.85 -0.44
substrates that match: 4 of 29
```

```
F1: P1, a b c 7.263 7.423 9.759, angles 79.6 89.0 82.4, from DFT, at this ordering's positions with shared sites taken as one
substrate  face        film plane  cells, film:substrate  area (Å²)  film's strains (%)
Pt         (1 1 1)     (0 0 1)                       1:8       53.5  +1.27 -1.20
MgO        (1 1 0)     (1 0 -1)                      1:7       86.8  +0.37 -2.66
SrTiO3     (1 1 1)     (0 0 1)                       2:4      105.2  +0.45 -2.00
ZnO        (0 0 0 1)   (0 0 1)                      2:12      108.5  +2.00 -0.49
KTaO3      (1 1 1)     (0 0 1)                       2:4      109.9  +2.64 +0.14
BaF2       (1 1 0)     (0 0 1)                       2:4      107.5  +2.76 -2.09
substrates that match: 6 of 29
```

```
S17: P1, a b c 7.270 7.417 9.525, angles 95.2 99.9 98.5, from DFT
substrate  face        film plane  cells, film:substrate  area (Å²)  film's strains (%)
Pt         (1 1 1)     (0 0 1)                       1:8       53.5  +1.17 -0.91
SrTiO3     (1 1 1)     (0 0 1)                       2:4      105.2  +0.36 -1.71
ZnO        (0 0 0 1)   (0 0 1)                      2:12      108.5  +1.90 -0.20
BaF2       (1 1 0)     (0 0 1)                       2:4      107.5  +2.25 -1.41
KTaO3      (1 1 1)     (0 0 1)                       2:4      109.9  +2.54 +0.43
substrates that match: 5 of 29
```

```
F3: P1, a b c 7.289 7.372 9.928, angles 76.8 87.2 82.2, from DFT, at this ordering's positions with shared sites taken as one
substrate  face        film plane  cells, film:substrate  area (Å²)  film's strains (%)
Pt         (1 1 1)     (0 0 1)                       1:8       53.5  +0.89 -0.46
SrTiO3     (1 1 1)     (0 0 1)                       2:4      105.2  +0.08 -1.26
ZnO        (0 0 0 1)   (0 0 1)                      2:12      108.5  +1.62 +0.26
KTaO3      (1 1 1)     (0 0 1)                       2:4      109.9  +2.26 +0.89
substrates that match: 4 of 29
```

```
S5: P1, a b c 5.837 9.769 10.016, angles 80.5 73.1 89.8, from DFT
substrate  face        film plane  cells, film:substrate  area (Å²)  film's strains (%)
MgAl2O4    (1 1 1)     (0 0 1)                       1:2       56.3  +1.11 -2.32
Au         (1 1 1)     (0 0 1)                       1:8       58.3  +2.89 -0.60
InP        (0 0 1)     (0 1 -1)                      1:5       86.6  +0.85 -0.65
MgO        (0 0 1)     (0 1 -1)                     1:10       87.6  +1.43 -0.07
TiO2       (1 1 0)     (0 0 1)                       2:6      114.8  +1.13 -0.50
CaF2       (1 1 1)     (0 0 1)                       2:9      114.2  +1.80 -1.66
substrates that match: 12 of 29, the first 6 shown
```

```
S15: P1, a b c 5.889 9.528 9.907, angles 98.2 107.2 90.1, from DFT
substrate  face        film plane  cells, film:substrate  area (Å²)  film's strains (%)
MgO        (1 1 0)     (0 1 -1)                      1:6       74.4  +1.45 +0.55
InP        (0 0 1)     (0 1 1)                       1:5       86.6  +2.17 -0.04
ZnO        (0 0 0 1)   (0 1 0)                      2:12      108.5  -0.25 -2.46
TiO2       (1 1 0)     (0 0 1)                       2:6      114.8  +2.04 +0.23
KTaO3      (1 1 0)     (0 1 0)                       2:5      112.1  +2.30 -1.70
GaAs       (1 1 0)     (0 1 0)                       2:5      112.8  +2.63 -1.38
substrates that match: 8 of 29, the first 6 shown
```

```
S13: P1, a b c 5.739 9.865 10.132, angles 76.6 73.9 73.3, from DFT
substrate  face        film plane  cells, film:substrate  area (Å²)  film's strains (%)
InP        (1 1 0)     (0 1 1)                       1:3       73.5  +2.58 +0.71
ZnO        (0 0 0 1)   (0 0 1)                      2:12      108.5  +1.81 -1.75
KTaO3      (1 1 1)     (0 1 0)                       2:4      109.9  +0.24 -1.91
Cu         (1 1 1)     (0 0 1)                      2:20      109.8  +2.65 -1.36
Pt         (1 1 1)     (1 0 0)                      1:14       93.6  -1.09 -2.72
Au         (1 1 1)     (1 1 1)                      1:14      102.1  +2.91 +1.55
substrates that match: 11 of 29, the first 6 shown
```

```
S18: P1, a b c 5.882 9.922 9.988, angles 76.9 73.0 72.9, from DFT
substrate  face        film plane  cells, film:substrate  area (Å²)  film's strains (%)
InP        (1 1 0)     (0 1 1)                       1:3       73.5  +0.86 +0.08
MgO        (1 1 0)     (0 1 1)                       1:6       74.4  +1.45 +0.66
ZnO        (0 0 0 1)   (0 0 1)                      2:12      108.5  -0.22 -2.53
TiO2       (1 1 0)     (0 1 0)                       2:6      114.8  +1.79 +0.34
KTaO3      (1 1 0)     (0 0 1)                       2:5      112.1  +2.37 -1.81
GaAs       (1 1 0)     (0 1 0)                       2:5      112.8  +2.57 -2.09
substrates that match: 7 of 29, the first 6 shown
```

```
S33: P1, a b c 5.591 9.551 10.233, angles 99.6 97.4 90.3, from DFT
substrate  face        film plane  cells, film:substrate  area (Å²)  film's strains (%)
Pt         (1 1 1)     (0 0 1)                       1:8       53.5  +0.80 -0.68
SrTiO3     (1 1 1)     (0 0 1)                       1:2       52.6  -0.01 -1.48
ZnO        (0 0 0 1)   (0 0 1)                       1:6       54.2  +1.53 +0.04
KTaO3      (1 1 1)     (0 0 1)                       1:2       54.9  +2.17 +0.67
SiC        (0 0 0 1)   (0 0 1)                      2:13      106.4  +0.54 -0.94
AlN        (0 0 0 1)   (0 0 1)                      2:13      108.3  +1.44 -0.05
substrates that match: 13 of 29, the first 6 shown
```

```
S29: P1, a b c 5.607 9.584 10.113, angles 99.3 96.7 91.2, from DFT
substrate  face        film plane  cells, film:substrate  area (Å²)  film's strains (%)
Pt         (1 1 1)     (0 0 1)                       1:8       53.5  +1.01 -1.49
ZnO        (0 0 0 1)   (0 0 1)                       1:6       54.2  +1.74 -0.78
SrTiO3     (1 1 1)     (0 0 1)                       1:2       52.6  +0.20 -2.28
KTaO3      (1 1 1)     (0 0 1)                       1:2       54.9  +2.38 -0.15
AlN        (0 0 0 1)   (0 0 1)                      2:13      108.3  +1.66 -0.86
SiC        (0 0 0 1)   (0 0 1)                      2:13      106.4  +0.75 -1.74
substrates that match: 12 of 29, the first 6 shown
```

Those substrates' conventional cells, in Å, as relaxed in r²SCAN+rVV10:
```
Pt       Fm-3m     3.929 3.929 3.929
MgF2     P4_2/mnm  4.595 4.595 3.030
SrTiO3   Pm-3m     3.897 3.897 3.897
ZnO      P6_3mc    3.231 3.231 5.201
MgO      Fm-3m     4.187 4.187 4.187
KTaO3    Pm-3m     3.982 3.982 3.982
BaF2     Fm-3m     6.166 6.166 6.166
MgAl2O4  Fd-3m     8.064 8.064 8.064
Au       Fm-3m     4.103 4.103 4.103
InP      F-43m     5.887 5.887 5.887
TiO2     P4_2/mnm  4.583 4.583 2.951
CaF2     Fm-3m     5.413 5.413 5.413
GaAs     F-43m     5.649 5.649 5.649
Cu       Fm-3m     3.561 3.561 3.561
SiC      P6_3mc    3.074 3.074 10.063
AlN      P6_3mc    3.101 3.101 4.969
```
